# The orderings of Cs6KTlZn6Au4Cl24 on framework F1

The nominal charges in Cs6KTlZn6Au4Cl24 are Cs +1, K +1, Tl +1, Zn +2, Au +1 and Cl -1. This lists ways in which its elements can be arranged on one framework, each relaxed, atoms and cell together. These energies come from a learned interatomic potential, not from DFT, and are for static structures at zero pressure.

Framework F1 was taken from state S1. In its cell of 42 atoms, K, Au and Tl share sites, which gives 30 arrangements. With the shared sites taken as alike it has space group P1, and 1 symmetry operations map the cell on itself. Symmetry leaves 30 distinct ones, and all were relaxed. In 17 the atoms left the framework as they relaxed.

The mean cell, in Å and degrees: a 9.600, b 9.864, c 14.028, α 81.0, β 76.9, γ 89.0
Its other atoms, in fractional coordinates:
Cs 0.727 0.028 0.690
Cs 0.760 0.248 0.012
Cs 0.070 0.835 0.954
Cs 0.198 0.967 0.289
Cs 0.969 0.492 0.583
Cs 0.452 0.419 0.359
Zn 0.506 0.847 0.020
Zn 0.864 0.241 0.389
Zn 0.184 0.162 0.684
Zn 0.630 0.906 0.428
Zn 0.350 0.187 0.898
Zn 0.262 0.816 0.588
Cl 0.732 0.673 0.722
Cl 0.256 0.708 0.462
Cl 0.164 0.691 0.736
Cl 0.966 0.199 0.773
Cl 0.831 0.572 0.037
Cl 0.500 0.757 0.180
Cl 0.417 0.703 0.933
Cl 0.713 0.941 0.935
Cl 0.169 0.330 0.929
Cl 0.560 0.297 0.831
Cl 0.419 0.305 0.144
Cl 0.338 0.020 0.034
Cl 0.094 0.292 0.378
Cl 0.709 0.313 0.514
Cl 0.811 0.330 0.243
Cl 0.132 0.671 0.186
Cl 0.529 0.043 0.326
Cl 0.948 0.024 0.140
Cl 0.849 0.997 0.431
Cl 0.676 0.678 0.420
Cl 0.490 0.880 0.587
Cl 0.325 0.046 0.784
Cl 0.144 0.019 0.578
Cl 0.299 0.357 0.606
The shared sites:
1 0.424 0.526 0.741
2 0.789 0.615 0.877
3 0.737 0.870 0.171
4 0.420 0.503 0.039
5 0.889 0.660 0.284
6 0.083 0.368 0.125

Each line gives the elements on the shared sites in that order, the space group before relaxing if it isn't P1, the number of arrangements that symmetry makes the same as this one, the relaxed volume in Å³/atom, and the energy in meV per atom above the lowest state of Cs6KTlZn6Au4Cl24 that the search found. 

Au Au Au Tl K Au, ×1, 31.19, +53.1
Au Au Tl K Au Au, ×1, 31.00, +47.3
Au K Au Au Tl Au, ×1, 30.63, +42.8, left the framework
Au Au Tl Au K Au, ×1, 30.78, +28.7, left the framework
Tl Au K Au Au Au, ×1, 30.47, +27.1
Au K Au Tl Au Au, ×1, 31.09, +43.2, left the framework
Au Tl Au Au Au K, ×1, 30.70, +14.4, left the framework
Au Au Au K Tl Au, ×1, 31.30, +51.5, left the framework
Au K Tl Au Au Au, ×1, 30.93, +38.1, left the framework
Au Au K Au Au Tl, ×1, 30.68, +25.7
Au Au Au Au Tl K, ×1, 30.71, +26.3
Au Tl Au Au K Au, ×1, 30.61, +24.7, left the framework
K Au Au Au Au Tl, ×1, 30.06, 0.0
Au Tl Au K Au Au, ×1, 31.23, +28.0, left the framework
Au Au Au Tl Au K, ×1, 31.04, +27.6, left the framework
Au Au Tl Au Au K, ×1, 30.54, +21.2
Au Au Au K Au Tl, ×1, 31.13, +33.1
Tl Au Au Au K Au, ×1, 30.51, +11.9, left the framework
Au Au K Au Tl Au, ×1, 30.23, +45.2, left the framework
K Tl Au Au Au Au, ×1, 29.70, +16.1, left the framework
Au Au Au Au K Tl, ×1, 30.68, +28.3
Tl Au Au K Au Au, ×1, 30.96, +25.6
Au Au K Tl Au Au, ×1, 30.57, +45.8, left the framework
Tl K Au Au Au Au, ×1, 29.90, +17.4, left the framework
Au K Au Au Au Tl, ×1, 30.21, +19.0, left the framework
K Au Tl Au Au Au, ×1, 30.15, +22.4, left the framework
K Au Au Tl Au Au, ×1, 31.02, +24.4
Au Tl K Au Au Au, ×1, 30.74, +45.3, left the framework
Tl Au Au Au Au K, ×1, 30.29, +2.4
K Au Au Au Tl Au, ×1, 30.14, +24.8

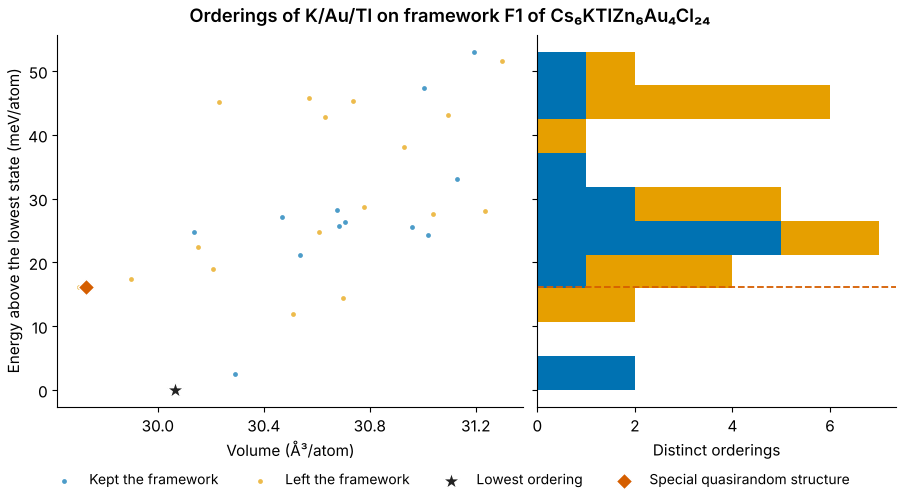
The 30 distinct orderings of K/Au/Tl in the 42-atom cell of framework F1 lie from 0.0 to +53.1 meV/atom once relaxed. The special quasirandom structure lies at +16.1. The mean over all arrangements is +28.7. In 17 the atoms left the framework.
